# The search for the structures of K2CrPdO5

The nominal charges in K2CrPdO5 are K +1, Cr +6, Pd +2 and O -2. A search relaxed 31489 starts, in cells of up to 54 atoms, and found 2807 distinct states, numbered from the lowest. These energies come from a learned interatomic potential, not from DFT, and are for static structures at zero pressure. They are in meV per atom above the lowest state. A structure is given by its space group, its conventional cell in Å and degrees, and one atom of each site, with its Wyckoff position and fractional coordinates. Wave vectors and meshes refer to the primitive cell that was calculated, which isn't always the one printed. An atom's neighbours are those within 1.2 times the distance of its nearest, with each distance scaled by the two atoms' covalent radii, and any within the sum of those radii.

## The course of the search

Of the states, 8 lie within 5 meV/atom of the lowest, 21 within 10, 127 within 25, 345 within 50 and 1207 within 100. After the first search, 3 more lineages each began from starts of their own, and then all were merged. Before the merger the first search ended at +32.3 meV/atom, and the others at 0.0, +13.0 and +31.4. No start reached the lowest state directly: it came from changing or reordering another, so a lower state may well exist. Within 50 meV/atom of it, starts reached 345 states, 163 of them only once and 33 twice. By the Chao1 estimate about 388 more in that range were missed.

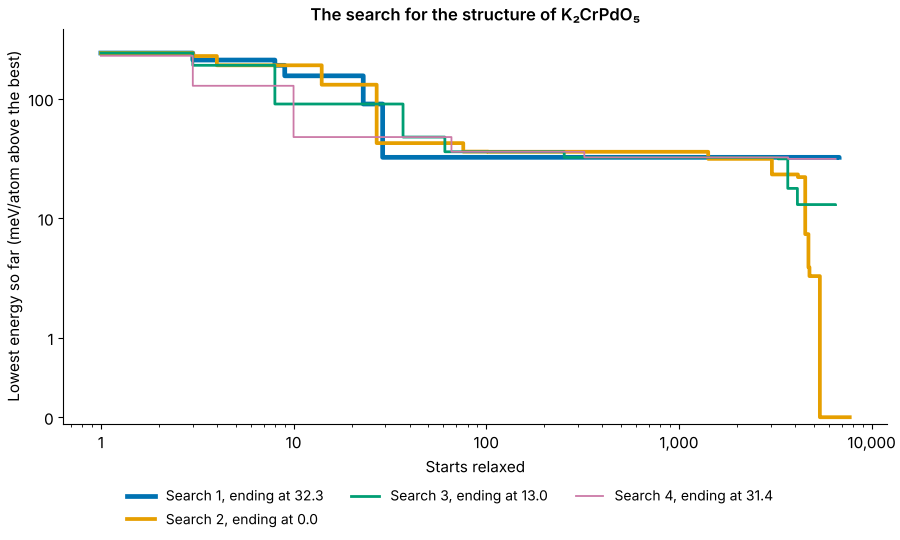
The lowest energy against the number of starts in 4 independent searches, which ended at 32.3, 0.0, 13.0 and 31.4 meV/atom above the lowest state. They were then merged, and 3,960 more starts, not shown, found nothing lower. The energy axis is linear up to 1 meV/atom and logarithmic above.

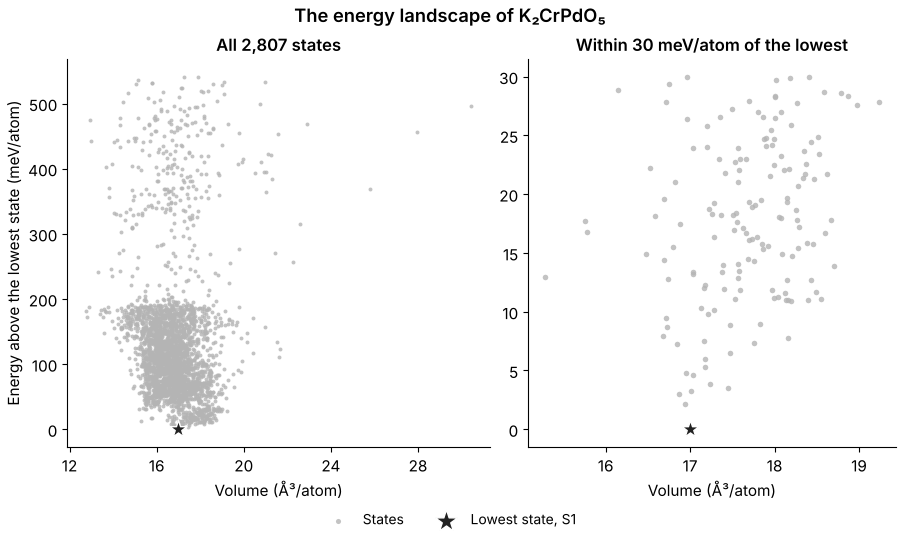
The energy and volume of the 2,807 states that the search relaxed fully, of which 153 lie within 30 meV/atom of the lowest. The lowest, S1, has space group P1 and 16.99 Å³/atom. Only the lower starts were followed to the end, so high states are under-counted.

## The low-lying structures

S1, with 36 atoms in the cell that was calculated:
P1; a 5.560, b 8.461, c 13.242, α 79.1, β 90.0, γ 90.0
K 0.327 0.135 0.989
K 0.827 0.848 0.999
K 0.791 0.362 0.139
K 0.332 0.199 0.683
K 0.291 0.621 0.849
K 0.832 0.785 0.305
K 0.295 0.816 0.550
K 0.795 0.168 0.437
Cr 0.764 0.905 0.718
Cr 0.264 0.079 0.270
Cr 0.347 0.632 0.100
Cr 0.847 0.352 0.888
Pd 0.998 0.492 0.499
Pd 0.498 0.492 0.489
Pd 0.708 0.528 0.668
Pd 0.208 0.456 0.320
O 0.162 0.996 0.177
O 0.662 0.988 0.811
O 0.668 0.712 0.742
O 0.145 0.989 0.379
O 0.645 0.995 0.609
O 0.168 0.272 0.246
O 0.621 0.373 0.802
O 0.121 0.611 0.186
O 0.104 0.327 0.833
O 0.605 0.656 0.155
O 0.300 0.788 0.006
O 0.865 0.515 0.938
O 0.365 0.469 0.050
O 0.800 0.196 0.982
O 0.240 0.627 0.404
O 0.745 0.654 0.524
O 0.245 0.330 0.464
O 0.740 0.357 0.584
O 0.060 0.910 0.712
O 0.561 0.074 0.275
K has 5 to 7 O at 2.57–3.09 Å; Cr has 4 O at 1.63–1.69 Å; Pd has 4 O at 2.00–2.06 Å.
Volume 16.99 Å³/atom. Energy 0.0 meV/atom.
By those neighbours, the K polyhedra share corners and edges with one another and form a three-dimensional network; no two Cr share an anion; the Pd polyhedra share edges with one another and form chains. All the bonds between cations and anions together form a three-dimensional network.

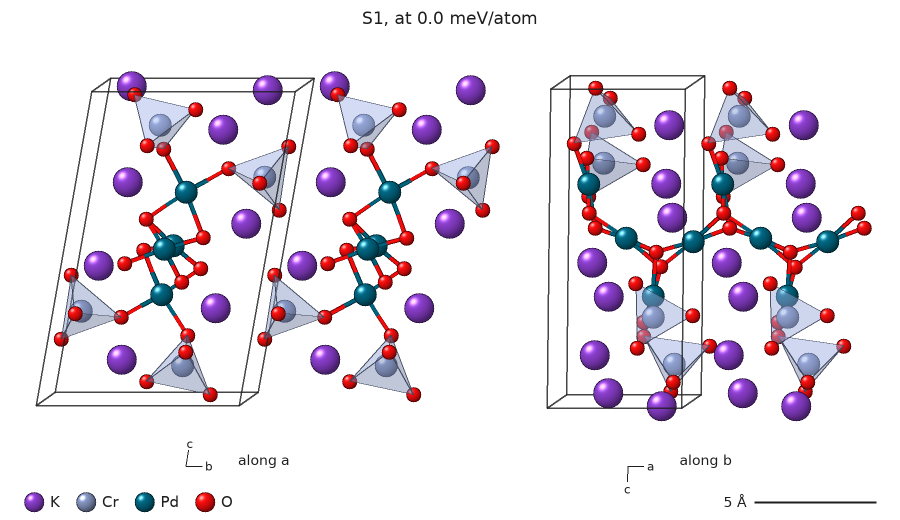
S1, at 0.0 meV/atom, seen along a (left) and along b (right), with its conventional cell outlined. Polyhedra are drawn round Cr, and the bonds of K are left out.

S2, with 36 atoms in the cell that was calculated:
P-1; a 5.518, b 8.390, c 13.455, α 79.6, β 85.2, γ 86.9
K 2i 0.218 0.855 0.516
K 2i 0.739 0.641 0.359
K 2i 0.765 0.830 0.059
K 2i 0.223 0.782 0.813
Cr 2i 0.211 0.914 0.229
Cr 2i 0.700 0.632 0.609
Pd 1e 0.500 0.500 0.000
Pd 1c 0.000 0.500 0.000
Pd 2i 0.189 0.535 0.174
O 2i 0.925 0.006 0.677
O 2i 0.130 0.720 0.248
O 2i 0.490 0.078 0.774
O 2i 0.111 0.006 0.121
O 2i 0.094 0.378 0.305
O 2i 0.576 0.357 0.338
O 2i 0.728 0.469 0.557
O 2i 0.738 0.794 0.519
O 2i 0.757 0.637 0.912
O 2i 0.232 0.663 0.032
K has 5 or 7 O at 2.56–3.04 Å; Cr has 4 O at 1.63–1.68 Å; Pd has 4 O at 1.99–2.05 Å.
Volume 16.94 Å³/atom. Energy +2.2 meV/atom.
By those neighbours, the K polyhedra share corners, edges and faces with one another and form a three-dimensional network; no two Cr share an anion; the Pd polyhedra share edges with one another and form chains. All the bonds between cations and anions together form a three-dimensional network.

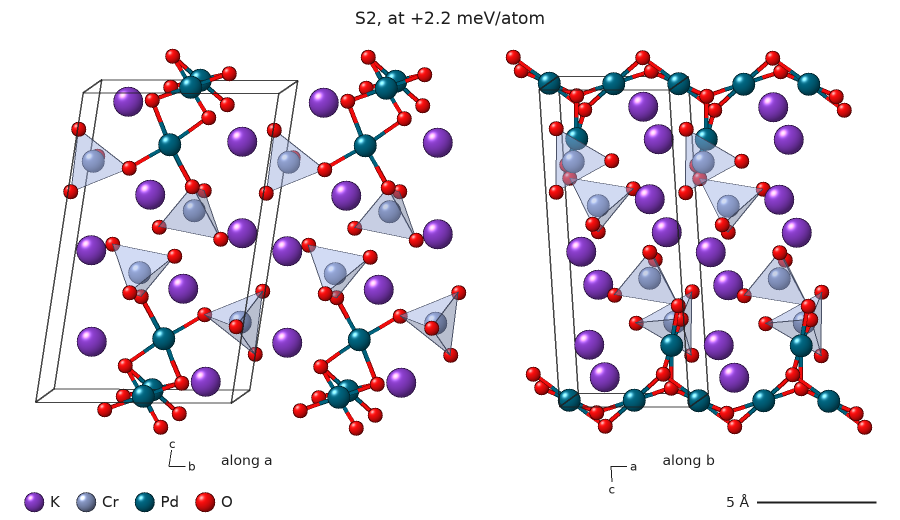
S2, at +2.2 meV/atom, seen along a (left) and along b (right), with its conventional cell outlined. Polyhedra are drawn round Cr, and the bonds of K are left out.

S3, with 36 atoms in the cell that was calculated:
P1; a 5.532, b 8.397, c 13.327, α 79.4, β 89.7, γ 86.6
K 0.298 0.853 0.500
K 0.760 0.640 0.350
K 0.315 0.364 0.645
K 0.838 0.146 0.478
K 0.741 0.846 0.049
K 0.230 0.790 0.808
K 0.784 0.220 0.183
K 0.211 0.186 0.939
Cr 0.227 0.920 0.224
Cr 0.753 0.090 0.772
Cr 0.835 0.638 0.600
Cr 0.335 0.369 0.392
Pd 0.444 0.504 0.002
Pd 0.944 0.510 0.997
Pd 0.170 0.541 0.174
Pd 0.698 0.471 0.824
O 0.867 0.014 0.677
O 0.112 0.008 0.315
O 0.148 0.726 0.250
O 0.460 0.069 0.784
O 0.106 0.007 0.115
O 0.797 0.291 0.748
O 0.103 0.388 0.308
O 0.098 0.652 0.651
O 0.592 0.351 0.333
O 0.846 0.475 0.548
O 0.778 0.798 0.509
O 0.339 0.531 0.444
O 0.616 0.625 0.690
O 0.313 0.208 0.483
O 0.670 0.644 0.910
O 0.184 0.669 0.031
O 0.715 0.343 0.967
O 0.197 0.370 0.088
O 0.524 0.925 0.220
O 0.897 0.002 0.877
K has 5 to 8 O at 2.59–3.17 Å (uncounted ones from 3.21); Cr has 4 O at 1.63–1.69 Å; Pd has 4 O at 2.00–2.06 Å.
Volume 16.87 Å³/atom. Energy +3.0 meV/atom.
By those neighbours, the K polyhedra share corners, edges and faces with one another and form a three-dimensional network; no two Cr share an anion; the Pd polyhedra share edges with one another and form chains. All the bonds between cations and anions together form a three-dimensional network.

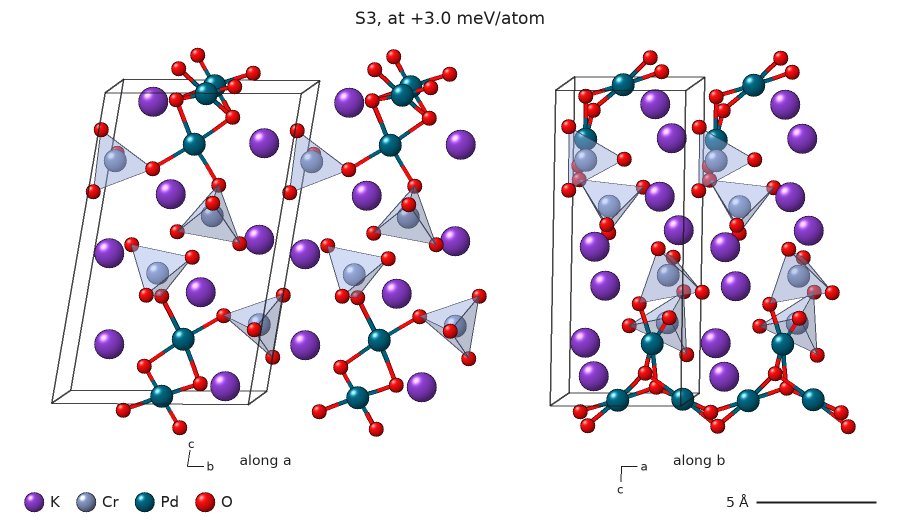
S3, at +3.0 meV/atom, seen along a (left) and along b (right), with its conventional cell outlined. Polyhedra are drawn round Cr, and the bonds of K are left out.

S4, with 36 atoms in the cell that was calculated:
P1; a 5.589, b 8.501, c 13.285, α 78.7, β 81.6, γ 87.6
K 0.506 0.857 0.034
K 0.041 0.642 0.851
K 0.557 0.372 0.142
K 0.084 0.154 0.981
K 0.151 0.832 0.555
K 0.754 0.799 0.321
K 0.134 0.213 0.687
K 0.666 0.185 0.443
Cr 0.555 0.914 0.727
Cr 0.193 0.086 0.277
Cr 0.002 0.630 0.103
Cr 0.607 0.368 0.892
Pd 0.863 0.503 0.503
Pd 0.366 0.501 0.495
Pd 0.520 0.538 0.675
Pd 0.151 0.465 0.323
O 0.137 0.005 0.181
O 0.420 0.994 0.823
O 0.458 0.724 0.747
O 0.027 0.002 0.385
O 0.469 0.009 0.617
O 0.116 0.283 0.250
O 0.401 0.381 0.809
O 0.212 0.619 0.184
O 0.881 0.355 0.832
O 0.019 0.471 0.050
O 0.043 0.793 0.012
O 0.586 0.530 0.943
O 0.732 0.641 0.169
O 0.558 0.210 0.986
O 0.135 0.636 0.409
O 0.591 0.663 0.528
O 0.128 0.340 0.470
O 0.586 0.368 0.589
O 0.852 0.917 0.720
O 0.482 0.072 0.289
K has 5 to 8 O at 2.57–3.24 Å (uncounted ones from 3.23); Cr has 4 O at 1.63–1.69 Å; Pd has 4 O at 1.99–2.06 Å.
Volume 17.01 Å³/atom. Energy +3.3 meV/atom.
By those neighbours, the K polyhedra share corners, edges and faces with one another and form a three-dimensional network; no two Cr share an anion; the Pd polyhedra share edges with one another and form chains. All the bonds between cations and anions together form a three-dimensional network.

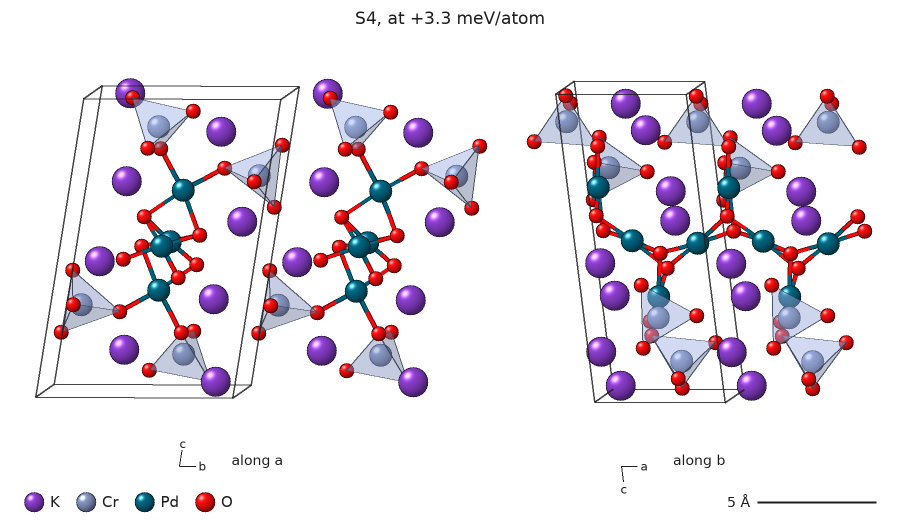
S4, at +3.3 meV/atom, seen along a (left) and along b (right), with its conventional cell outlined. Polyhedra are drawn round Cr, and the bonds of K are left out.

S5, with 36 atoms in the cell that was calculated:
P21; a 8.554, b 5.512, c 13.618, α 90.0, β 102.0, γ 90.0
K 2a 0.587 0.928 0.102
K 2a 0.112 0.009 0.132
K 2a 0.686 0.701 0.562
K 2a 0.294 0.767 0.669
Cr 2a 0.409 0.680 0.285
Cr 2a 0.146 0.973 0.890
Pd 2a 0.000 0.958 0.497
Pd 2a 0.029 0.687 0.328
O 2a 0.512 0.048 0.801
O 2a 0.210 0.624 0.258
O 2a 0.510 0.067 0.605
O 2a 0.871 0.701 0.194
O 2a 0.700 0.526 0.018
O 2a 0.166 0.715 0.834
O 2a 0.015 0.459 0.064
O 2a 0.862 0.707 0.412
O 2a 0.159 0.705 0.469
O 2a 0.437 0.976 0.281
K has 6 or 7 O at 2.64–3.14 Å (uncounted ones from 3.23); Cr has 4 O at 1.63–1.69 Å; Pd has 4 O at 2.01–2.05 Å.
Volume 17.44 Å³/atom. Energy +3.5 meV/atom.
By those neighbours, the K polyhedra share corners, edges and faces with one another and form a three-dimensional network; no two Cr share an anion; the Pd polyhedra share edges with one another and form chains. All the bonds between cations and anions together form a three-dimensional network.

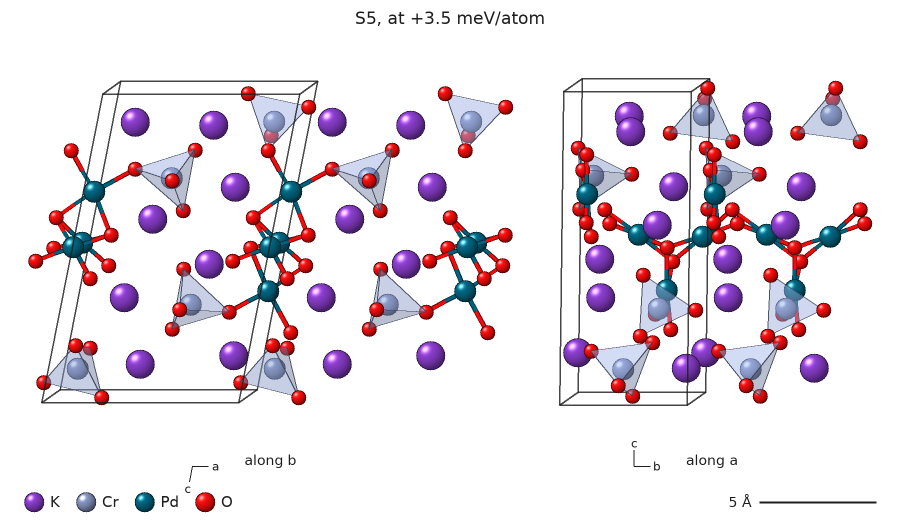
S5, at +3.5 meV/atom, seen along b (left) and along a (right), with its conventional cell outlined. Polyhedra are drawn round Cr, and the bonds of K are left out.

S6, with 36 atoms in the cell that was calculated:
P1; a 5.479, b 8.492, c 13.633, α 101.7, β 90.1, γ 92.8
K 0.270 0.918 0.893
K 0.888 0.657 0.136
K 0.310 0.395 0.873
K 0.774 0.125 0.045
K 0.933 0.820 0.444
K 0.506 0.774 0.669
K 0.900 0.201 0.320
K 0.467 0.175 0.563
Cr 0.453 0.901 0.281
Cr 0.946 0.087 0.727
Cr 0.803 0.648 0.891
Cr 0.293 0.363 0.113
Pd 0.226 0.489 0.498
Pd 0.727 0.490 0.500
Pd 0.494 0.521 0.327
Pd 0.974 0.466 0.673
O 0.816 0.001 0.621
O 0.579 0.982 0.194
O 0.534 0.708 0.260
O 0.242 0.053 0.725
O 0.570 0.992 0.390
O 0.817 0.018 0.819
O 0.525 0.363 0.194
O 0.022 0.630 0.803
O 0.032 0.354 0.170
O 0.538 0.665 0.840
O 0.877 0.808 0.978
O 0.309 0.528 0.068
O 0.790 0.489 0.941
O 0.305 0.207 0.018
O 0.993 0.631 0.587
O 0.488 0.650 0.468
O 0.963 0.330 0.533
O 0.468 0.351 0.411
O 0.154 0.910 0.283
O 0.916 0.287 0.748
K has 5 to 8 O at 2.57–3.21 Å (uncounted ones from 3.17); Cr has 4 O at 1.63–1.70 Å; Pd has 4 O at 1.99–2.05 Å.
Volume 17.23 Å³/atom. Energy +3.9 meV/atom.
By those neighbours, the K polyhedra share corners, edges and faces with one another and form a three-dimensional network; no two Cr share an anion; the Pd polyhedra share edges with one another and form chains. All the bonds between cations and anions together form a three-dimensional network.

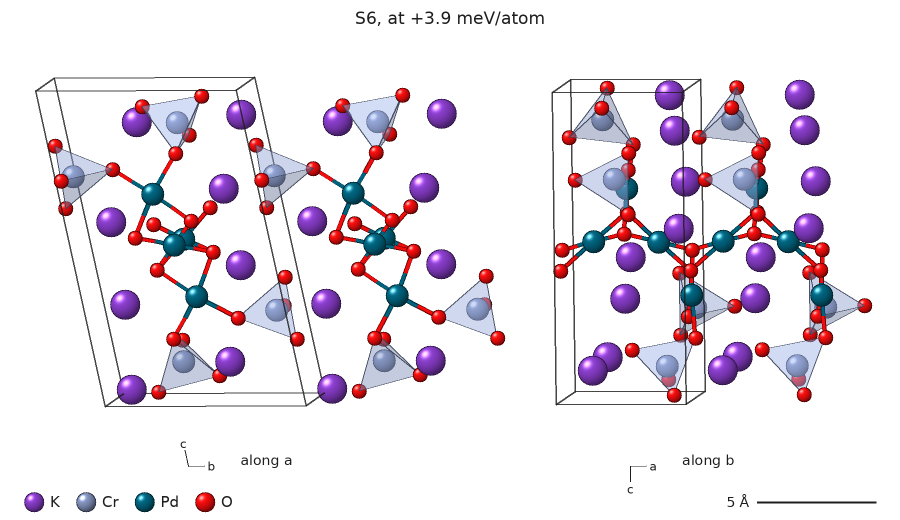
S6, at +3.9 meV/atom, seen along a (left) and along b (right), with its conventional cell outlined. Polyhedra are drawn round Cr, and the bonds of K are left out.

S7, with 36 atoms in the cell that was calculated:
P21; a 8.493, b 5.575, c 13.256, α 90.0, β 102.4, γ 90.0
K 2a 0.650 0.509 0.008
K 2a 0.130 0.552 0.150
K 2a 0.317 0.725 0.445
K 2a 0.297 0.246 0.681
Cr 2a 0.415 0.186 0.283
Cr 2a 0.135 0.498 0.900
Pd 2a 0.003 0.450 0.498
Pd 2a 0.035 0.185 0.324
O 2a 0.504 0.589 0.811
O 2a 0.217 0.115 0.252
O 2a 0.499 0.550 0.610
O 2a 0.884 0.229 0.183
O 2a 0.705 0.035 0.005
O 2a 0.154 0.247 0.840
O 2a 0.026 0.978 0.051
O 2a 0.865 0.204 0.408
O 2a 0.161 0.191 0.471
O 2a 0.431 0.479 0.295
K has 5 to 7 O at 2.59–3.13 Å; Cr has 4 O at 1.63–1.69 Å; Pd has 4 O at 2.00–2.06 Å.
Volume 17.03 Å³/atom. Energy +4.6 meV/atom.
By those neighbours, the K polyhedra share corners, edges and faces with one another and form a three-dimensional network; no two Cr share an anion; the Pd polyhedra share edges with one another and form chains. All the bonds between cations and anions together form a three-dimensional network.

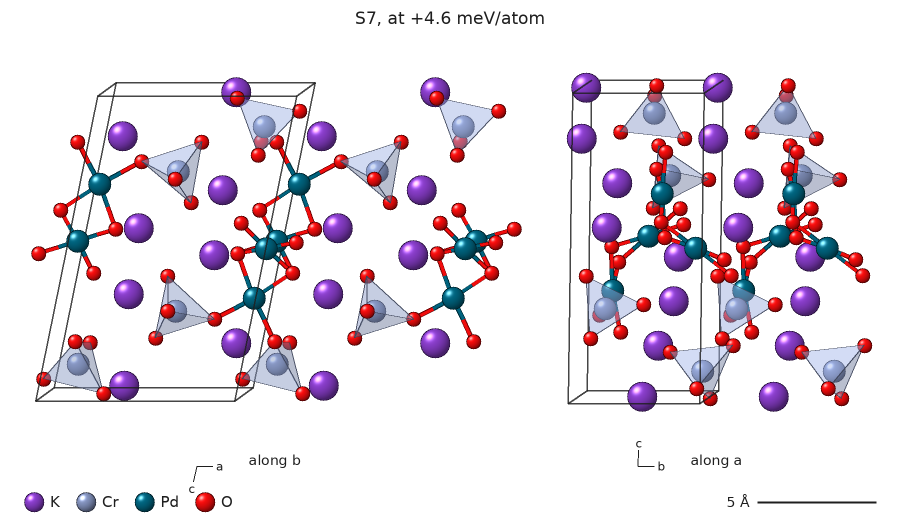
S7, at +4.6 meV/atom, seen along b (left) and along a (right), with its conventional cell outlined. Polyhedra are drawn round Cr, and the bonds of K are left out.

S8, with 36 atoms in the cell that was calculated:
P1; a 5.521, b 8.423, c 13.295, α 81.0, β 88.9, γ 88.5
K 0.297 0.885 0.556
K 0.771 0.651 0.367
K 0.292 0.365 0.642
K 0.847 0.159 0.472
K 0.249 0.162 0.948
K 0.253 0.750 0.831
K 0.802 0.202 0.193
K 0.776 0.826 0.056
Cr 0.241 0.908 0.234
Cr 0.773 0.066 0.761
Cr 0.816 0.623 0.620
Cr 0.349 0.372 0.393
Pd 0.464 0.483 0.015
Pd 0.963 0.483 0.005
Pd 0.176 0.528 0.183
Pd 0.680 0.437 0.837
O 0.984 0.096 0.671
O 0.125 0.994 0.327
O 0.150 0.717 0.256
O 0.569 0.949 0.728
O 0.130 0.994 0.125
O 0.622 0.240 0.774
O 0.109 0.377 0.316
O 0.074 0.642 0.674
O 0.604 0.366 0.330
O 0.841 0.467 0.560
O 0.760 0.786 0.537
O 0.343 0.531 0.449
O 0.591 0.589 0.708
O 0.337 0.210 0.482
O 0.705 0.615 0.921
O 0.203 0.648 0.039
O 0.719 0.317 0.980
O 0.207 0.352 0.098
O 0.540 0.913 0.230
O 0.902 0.988 0.869
K has 5 to 8 O at 2.56–3.19 Å (uncounted ones from 3.08); Cr has 4 O at 1.63–1.70 Å; Pd has 4 O at 1.99–2.06 Å.
Volume 16.95 Å³/atom. Energy +4.8 meV/atom.
By those neighbours, the K polyhedra share corners, edges and faces with one another and form a three-dimensional network; no two Cr share an anion; the Pd polyhedra share edges with one another and form chains. All the bonds between cations and anions together form a three-dimensional network.

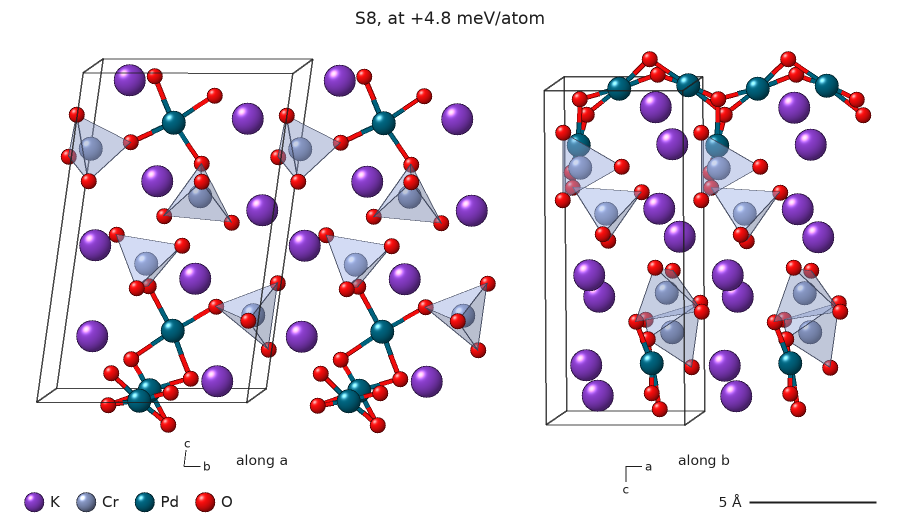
S8, at +4.8 meV/atom, seen along a (left) and along b (right), with its conventional cell outlined. Polyhedra are drawn round Cr, and the bonds of K are left out.

S9, with 36 atoms in the cell that was calculated:
P1; a 5.501, b 8.437, c 13.638, α 102.4, β 90.9, γ 90.1
K 0.867 0.152 0.984
K 0.382 0.870 0.004
K 0.373 0.392 0.875
K 0.864 0.203 0.310
K 0.885 0.637 0.142
K 0.401 0.786 0.691
K 0.899 0.819 0.443
K 0.435 0.180 0.569
Cr 0.428 0.905 0.285
Cr 0.907 0.099 0.735
Cr 0.854 0.644 0.894
Cr 0.336 0.362 0.115
Pd 0.202 0.499 0.500
Pd 0.703 0.498 0.510
Pd 0.484 0.532 0.336
Pd 0.000 0.461 0.674
O 0.071 0.992 0.797
O 0.533 0.981 0.193
O 0.540 0.715 0.268
O 0.843 0.001 0.620
O 0.537 0.008 0.392
O 0.075 0.267 0.731
O 0.551 0.373 0.205
O 0.073 0.619 0.807
O 0.065 0.339 0.158
O 0.588 0.667 0.844
O 0.909 0.804 0.985
O 0.339 0.530 0.073
O 0.845 0.481 0.942
O 0.388 0.207 0.020
O 0.963 0.635 0.596
O 0.455 0.662 0.478
O 0.958 0.334 0.533
O 0.455 0.361 0.416
O 0.128 0.903 0.284
O 0.651 0.146 0.793
K has 5 to 7 O at 2.57–3.05 Å (uncounted ones from 3.11); Cr has 4 O at 1.63–1.70 Å; Pd has 4 O at 1.99–2.06 Å.
Volume 17.17 Å³/atom. Energy +5.3 meV/atom.
By those neighbours, the K polyhedra share corners, edges and faces with one another and form a three-dimensional network; no two Cr share an anion; the Pd polyhedra share edges with one another and form chains. All the bonds between cations and anions together form a three-dimensional network.

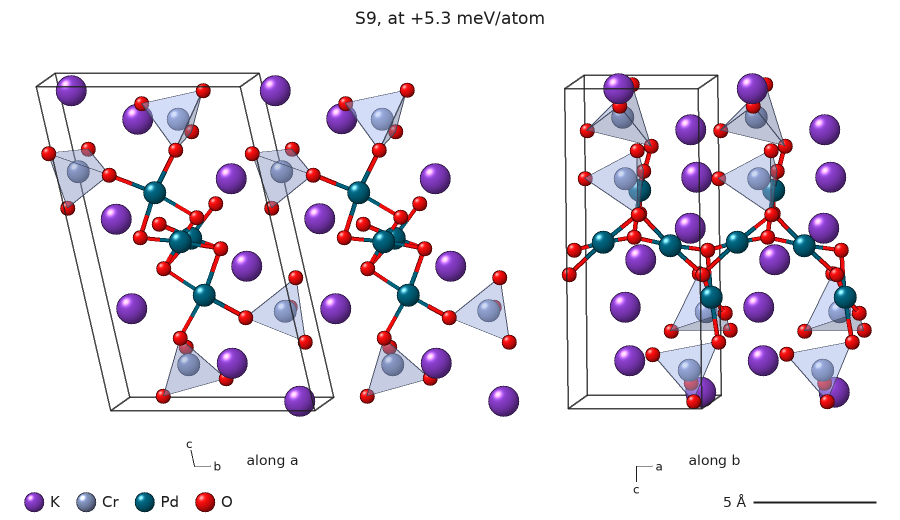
S9, at +5.3 meV/atom, seen along a (left) and along b (right), with its conventional cell outlined. Polyhedra are drawn round Cr, and the bonds of K are left out.

S10, with 36 atoms in the cell that was calculated:
P1; a 5.449, b 8.410, c 13.903, α 76.6, β 86.7, γ 87.9
K 0.574 0.892 0.986
K 0.095 0.658 0.863
K 0.548 0.413 0.127
K 0.071 0.165 0.032
K 0.105 0.841 0.561
K 0.615 0.807 0.312
K 0.113 0.234 0.694
K 0.599 0.203 0.437
Cr 0.547 0.927 0.716
Cr 0.087 0.123 0.275
Cr 0.031 0.665 0.108
Cr 0.633 0.382 0.890
Pd 0.862 0.523 0.499
Pd 0.362 0.523 0.498
Pd 0.548 0.553 0.666
Pd 0.161 0.487 0.331
O 0.266 0.011 0.218
O 0.414 0.998 0.806
O 0.447 0.735 0.731
O 0.009 0.028 0.389
O 0.448 0.034 0.610
O 0.836 0.171 0.215
O 0.454 0.391 0.794
O 0.231 0.645 0.198
O 0.923 0.358 0.856
O 0.052 0.501 0.063
O 0.091 0.828 0.017
O 0.602 0.553 0.928
O 0.750 0.687 0.152
O 0.557 0.227 0.983
O 0.117 0.662 0.407
O 0.598 0.688 0.527
O 0.124 0.359 0.471
O 0.609 0.383 0.588
O 0.848 0.929 0.718
O 0.249 0.292 0.275
K has 5 to 8 O at 2.58–3.26 Å (uncounted ones from 3.20); Cr has 4 O at 1.63–1.70 Å; Pd has 4 O at 1.99–2.05 Å.
Volume 17.18 Å³/atom. Energy +6.0 meV/atom.
By those neighbours, the K polyhedra share corners, edges and faces with one another and form a three-dimensional network; no two Cr share an anion; the Pd polyhedra share edges with one another and form chains. All the bonds between cations and anions together form a three-dimensional network.

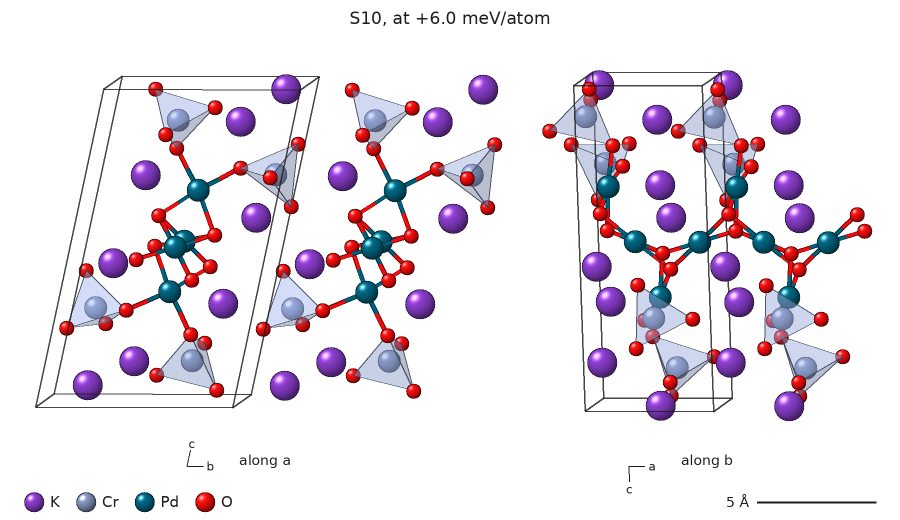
S10, at +6.0 meV/atom, seen along a (left) and along b (right), with its conventional cell outlined. Polyhedra are drawn round Cr, and the bonds of K are left out.

S11, with 36 atoms in the cell that was calculated:
P1; a 5.500, b 9.501, c 12.806, α 73.0, β 79.7, γ 89.3
K 0.188 0.732 0.047
K 0.955 0.115 0.521
K 0.691 0.368 0.120
K 0.745 0.045 0.897
K 0.850 0.453 0.685
K 0.528 0.502 0.418
K 0.540 0.039 0.309
K 0.286 0.422 0.912
Cr 0.741 0.669 0.900
Cr 0.131 0.412 0.260
Cr 0.193 0.055 0.099
Cr 0.403 0.186 0.702
Pd 0.273 0.778 0.523
Pd 0.776 0.780 0.515
Pd 0.479 0.827 0.697
Pd 0.127 0.752 0.335
O 0.175 0.433 0.126
O 0.697 0.665 0.031
O 0.948 0.796 0.831
O 0.182 0.578 0.275
O 0.465 0.705 0.858
O 0.328 0.298 0.319
O 0.107 0.196 0.696
O 0.258 0.891 0.184
O 0.491 0.011 0.742
O 0.949 0.124 0.154
O 0.147 0.023 0.984
O 0.570 0.272 0.580
O 0.435 0.169 0.068
O 0.473 0.265 0.791
O 0.039 0.632 0.494
O 0.490 0.659 0.628
O 0.073 0.905 0.413
O 0.516 0.930 0.534
O 0.823 0.503 0.891
O 0.851 0.347 0.318
K has 5 to 8 O at 2.54–3.18 Å (uncounted ones from 3.27); Cr has 4 O at 1.61–1.70 Å; Pd has 4 O at 1.98–2.07 Å.
Volume 17.48 Å³/atom. Energy +6.5 meV/atom.
By those neighbours, the K polyhedra share corners, edges and faces with one another and form a three-dimensional network; no two Cr share an anion; the Pd polyhedra share edges with one another and form chains. All the bonds between cations and anions together form a three-dimensional network.

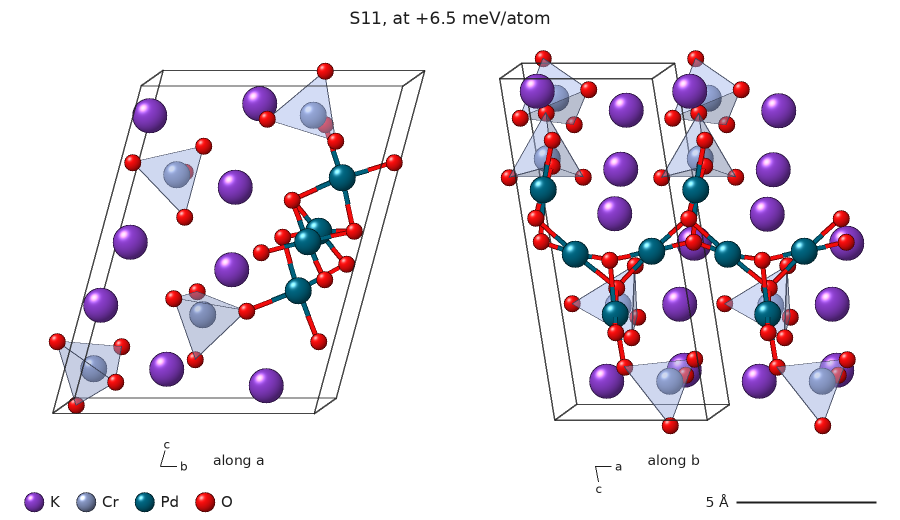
S11, at +6.5 meV/atom, seen along a (left) and along b (right), with its conventional cell outlined. Polyhedra are drawn round Cr, and the bonds of K are left out.

S12, with 36 atoms in the cell that was calculated:
P-1; a 5.510, b 8.345, c 13.557, α 101.5, β 95.2, γ 93.5
K 2i 0.258 0.849 0.496
K 2i 0.794 0.641 0.648
K 2i 0.739 0.830 0.950
K 2i 0.286 0.783 0.190
Cr 2i 0.238 0.919 0.781
Cr 2i 0.706 0.635 0.397
Pd 1c 0.000 0.500 0.000
Pd 1e 0.500 0.500 0.000
Pd 2i 0.211 0.532 0.826
O 2i 0.673 0.002 0.312
O 2i 0.274 0.715 0.752
O 2i 0.053 0.060 0.205
O 2i 0.410 0.006 0.885
O 2i 0.572 0.358 0.654
O 2i 0.097 0.371 0.691
O 2i 0.722 0.472 0.446
O 2i 0.774 0.799 0.490
O 2i 0.788 0.640 0.090
O 2i 0.260 0.663 0.968
K has 5 to 7 O at 2.61–3.13 Å (uncounted ones from 3.18); Cr has 4 O at 1.63–1.69 Å; Pd has 4 O at 2.00–2.06 Å.
Volume 16.84 Å³/atom. Energy +7.3 meV/atom.
By those neighbours, the K polyhedra share corners and edges with one another and form a three-dimensional network; no two Cr share an anion; the Pd polyhedra share edges with one another and form chains. All the bonds between cations and anions together form a three-dimensional network.

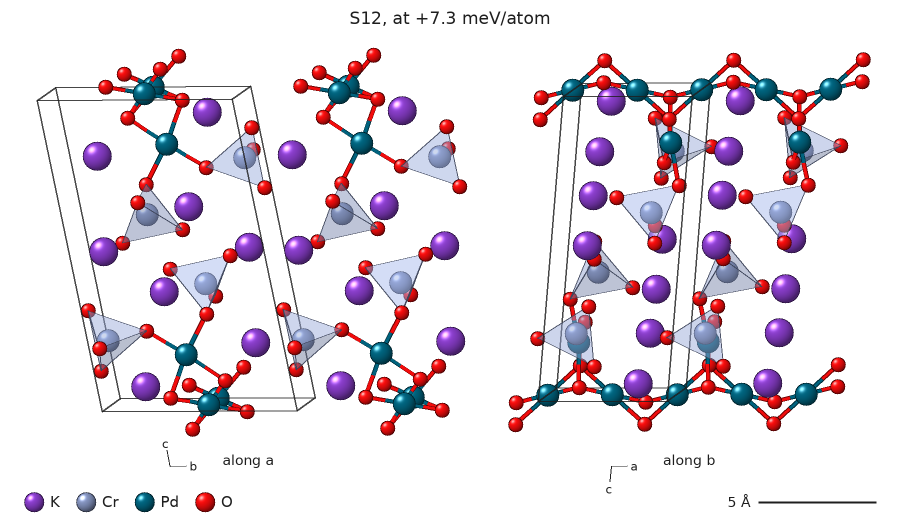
S12, at +7.3 meV/atom, seen along a (left) and along b (right), with its conventional cell outlined. Polyhedra are drawn round Cr, and the bonds of K are left out.

S13, with 36 atoms in the cell that was calculated:
P21; a 8.733, b 5.404, c 13.749, α 90.0, β 99.9, γ 90.0
K 2a 0.992 0.932 0.895
K 2a 0.594 0.677 0.121
K 2a 0.818 0.585 0.442
K 2a 0.774 0.160 0.674
Cr 2a 0.912 0.051 0.284
Cr 2a 0.642 0.675 0.880
Pd 2a 0.500 0.344 0.494
Pd 2a 0.541 0.040 0.332
O 2a 0.011 0.435 0.807
O 2a 0.725 0.959 0.267
O 2a 0.997 0.439 0.611
O 2a 0.390 0.952 0.208
O 2a 0.316 0.437 0.169
O 2a 0.786 0.599 0.968
O 2a 0.517 0.208 0.073
O 2a 0.629 0.587 0.589
O 2a 0.661 0.091 0.469
O 2a 0.926 0.355 0.284
K has 6 or 7 O at 2.62–3.15 Å; Cr has 4 O at 1.64–1.69 Å; Pd has 4 O at 2.00–2.06 Å.
Volume 17.75 Å³/atom. Energy +7.3 meV/atom.
By those neighbours, the K polyhedra share corners, edges and faces with one another and form a three-dimensional network; no two Cr share an anion; the Pd polyhedra share edges with one another and form chains. All the bonds between cations and anions together form a three-dimensional network.

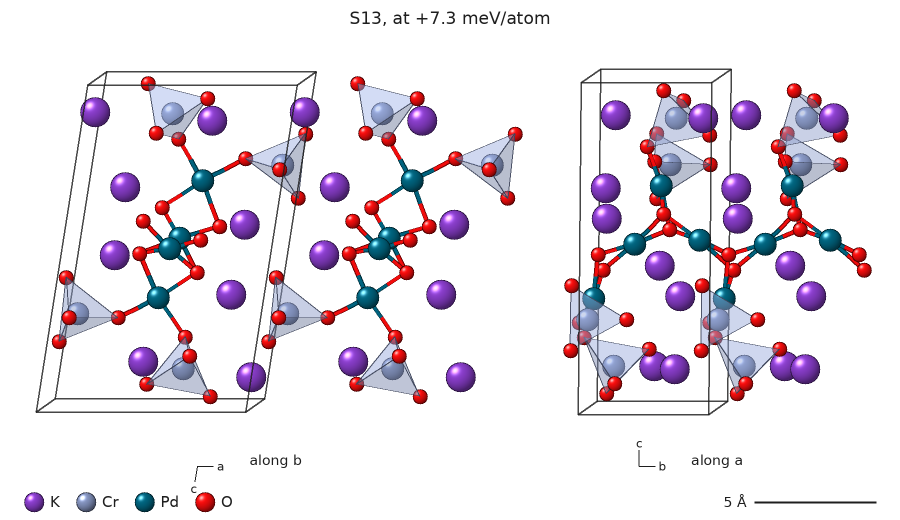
S13, at +7.3 meV/atom, seen along b (left) and along a (right), with its conventional cell outlined. Polyhedra are drawn round Cr, and the bonds of K are left out.

S14, with 36 atoms in the cell that was calculated:
P1; a 5.571, b 8.401, c 13.547, α 100.8, β 97.2, γ 90.0
K 0.772 0.121 0.514
K 0.248 0.324 0.347
K 0.787 0.613 0.622
K 0.228 0.841 0.440
K 0.755 0.810 0.943
K 0.799 0.212 0.803
K 0.279 0.772 0.172
K 0.378 0.140 0.015
Cr 0.754 0.059 0.239
Cr 0.203 0.915 0.777
Cr 0.307 0.354 0.600
Cr 0.710 0.602 0.377
Pd 0.547 0.486 0.989
Pd 0.049 0.481 0.992
Pd 0.841 0.441 0.162
Pd 0.220 0.527 0.819
O 0.081 0.987 0.679
O 0.003 0.980 0.284
O 0.819 0.251 0.232
O 0.491 0.968 0.810
O 0.644 0.960 0.126
O 0.171 0.712 0.746
O 0.923 0.594 0.298
O 0.110 0.372 0.686
O 0.439 0.605 0.315
O 0.289 0.512 0.545
O 0.243 0.189 0.513
O 0.727 0.444 0.431
O 0.585 0.343 0.654
O 0.755 0.769 0.465
O 0.270 0.352 0.900
O 0.798 0.319 0.018
O 0.287 0.650 0.963
O 0.831 0.616 0.081
O 0.550 0.055 0.316
O 0.059 0.982 0.874
K has 5 to 8 O at 2.58–3.12 Å (uncounted ones from 3.17); Cr has 4 O at 1.63–1.69 Å; Pd has 4 O at 1.99–2.06 Å.
Volume 17.16 Å³/atom. Energy +7.5 meV/atom.
By those neighbours, the K polyhedra share corners, edges and faces with one another and form a three-dimensional network; no two Cr share an anion; the Pd polyhedra share edges with one another and form chains. All the bonds between cations and anions together form a three-dimensional network.

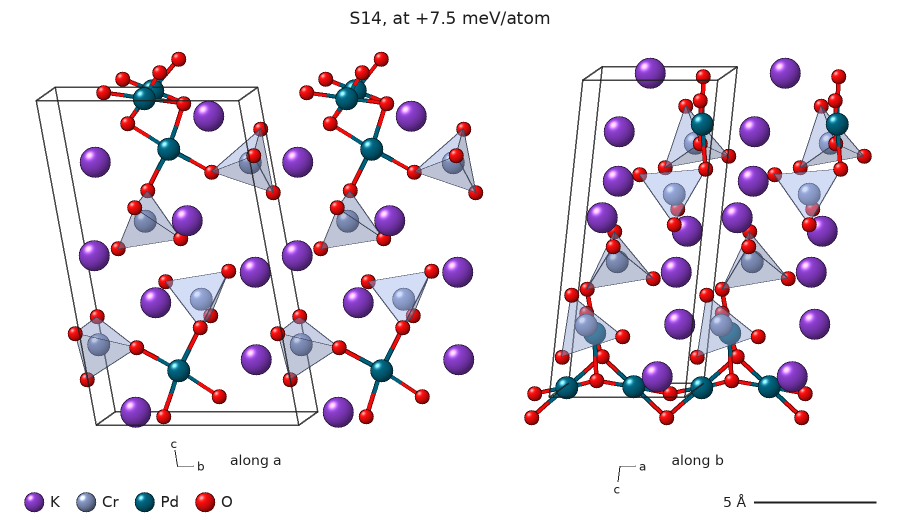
S14, at +7.5 meV/atom, seen along a (left) and along b (right), with its conventional cell outlined. Polyhedra are drawn round Cr, and the bonds of K are left out.

S15, with 36 atoms in the cell that was calculated:
P-1; a 5.613, b 10.051, c 12.367, α 73.9, β 89.4, γ 77.6
K 2i 0.862 0.345 0.557
K 2i 0.473 0.045 0.659
K 2i 0.971 0.249 0.225
K 2i 0.528 0.816 0.023
Cr 2i 0.037 0.918 0.196
Cr 2i 0.613 0.686 0.586
Pd 1e 0.500 0.500 0.000
Pd 1c 0.000 0.500 0.000
Pd 2i 0.212 0.565 0.170
O 2i 0.986 0.060 0.677
O 2i 0.176 0.749 0.210
O 2i 0.794 0.976 0.874
O 2i 0.761 0.959 0.137
O 2i 0.189 0.458 0.333
O 2i 0.622 0.672 0.457
O 2i 0.299 0.169 0.412
O 2i 0.335 0.694 0.626
O 2i 0.713 0.606 0.888
O 2i 0.196 0.649 0.003
K has 6 or 7 O at 2.60–3.17 Å (uncounted ones from 3.22); Cr has 4 O at 1.62–1.69 Å; Pd has 4 O at 2.00–2.05 Å.
Volume 18.16 Å³/atom. Energy +7.8 meV/atom.
By those neighbours, the K polyhedra share corners, edges and faces with one another and form a three-dimensional network; no two Cr share an anion; the Pd polyhedra share edges with one another and form chains. All the bonds between cations and anions together form a three-dimensional network.

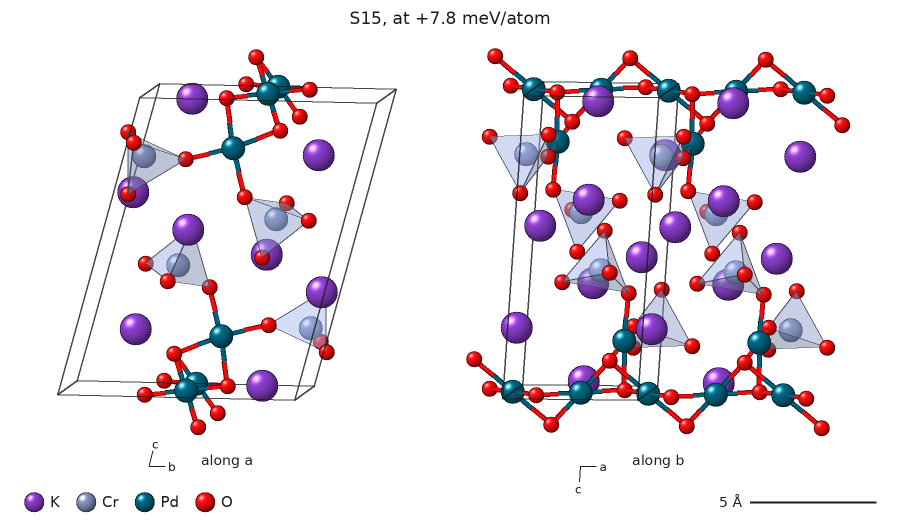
S15, at +7.8 meV/atom, seen along a (left) and along b (right), with its conventional cell outlined. Polyhedra are drawn round Cr, and the bonds of K are left out.

S16, with 36 atoms in the cell that was calculated:
P-1; a 5.803, b 9.549, c 11.196, α 98.7, β 97.5, γ 97.8
K 2i 0.579 0.476 0.839
K 2i 0.245 0.057 0.123
K 2i 0.044 0.696 0.270
K 2i 0.285 0.173 0.487
Cr 2i 0.738 0.963 0.259
Cr 2i 0.169 0.671 0.917
Pd 1g 0.000 0.500 0.500
Pd 1h 0.500 0.500 0.500
Pd 2i 0.670 0.303 0.338
O 2i 0.794 0.241 0.943
O 2i 0.740 0.981 0.117
O 2i 0.596 0.087 0.332
O 2i 0.988 0.023 0.673
O 2i 0.602 0.804 0.268
O 2i 0.603 0.271 0.154
O 2i 0.080 0.311 0.160
O 2i 0.181 0.500 0.921
O 2i 0.276 0.480 0.627
O 2i 0.723 0.353 0.522
K has 4 to 8 O at 2.58–3.07 Å (uncounted ones from 3.12); Cr has 4 O at 1.62–1.70 Å; Pd has 4 O at 2.01–2.06 Å.
Volume 16.68 Å³/atom. Energy +7.9 meV/atom.
By those neighbours, the K polyhedra share corners, edges and faces with one another and form a three-dimensional network; no two Cr share an anion; the Pd polyhedra share edges with one another and form chains. All the bonds between cations and anions together form a three-dimensional network.

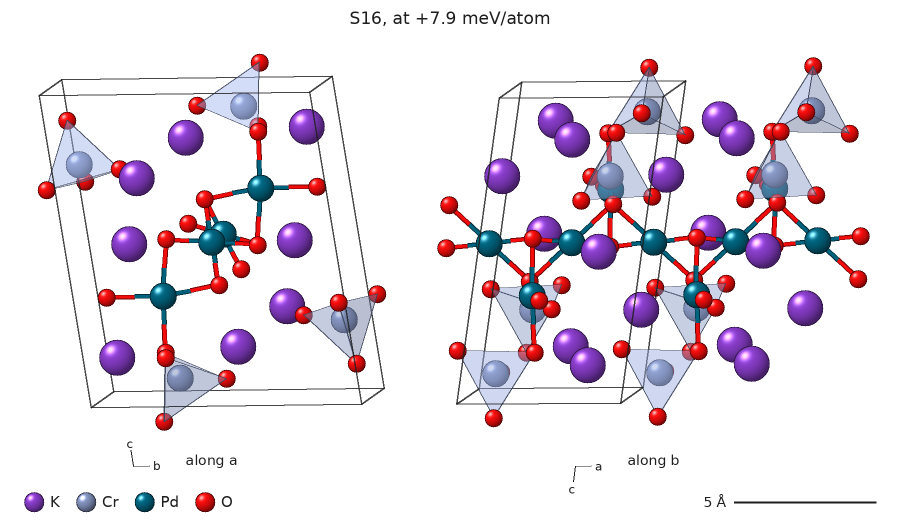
S16, at +7.9 meV/atom, seen along a (left) and along b (right), with its conventional cell outlined. Polyhedra are drawn round Cr, and the bonds of K are left out.

S17, with 36 atoms in the cell that was calculated:
P1; a 5.485, b 9.330, c 12.578, α 69.4, β 88.4, γ 88.4
K 0.500 0.491 0.412
K 0.968 0.858 0.417
K 0.445 0.045 0.565
K 0.993 0.400 0.667
K 0.403 0.799 0.909
K 0.967 0.650 0.157
K 0.453 0.246 0.837
K 0.914 0.109 0.068
Cr 0.878 0.029 0.774
Cr 0.390 0.885 0.208
Cr 0.007 0.285 0.388
Cr 0.522 0.667 0.616
Pd 0.638 0.448 0.998
Pd 0.139 0.452 0.990
Pd 0.867 0.645 0.803
Pd 0.351 0.262 0.188
O 0.477 0.777 0.485
O 0.717 0.171 0.687
O 0.818 0.873 0.744
O 0.306 0.915 0.078
O 0.171 0.071 0.759
O 0.290 0.032 0.248
O 0.828 0.670 0.637
O 0.302 0.272 0.346
O 0.366 0.736 0.700
O 0.915 0.114 0.468
O 0.003 0.402 0.461
O 0.828 0.360 0.281
O 0.688 0.861 0.219
O 0.449 0.489 0.636
O 0.374 0.491 0.100
O 0.882 0.620 0.966
O 0.393 0.277 0.027
O 0.892 0.413 0.883
O 0.784 0.005 0.904
O 0.251 0.731 0.291
K has 5 to 8 O at 2.51–3.28 Å (uncounted ones from 3.07); Cr has 4 O at 1.62–1.71 Å; Pd has 4 O at 1.98–2.08 Å.
Volume 16.73 Å³/atom. Energy +8.7 meV/atom.
By those neighbours, the K polyhedra share corners, edges and faces with one another and form a three-dimensional network; no two Cr share an anion; the Pd polyhedra share edges with one another and form chains. All the bonds between cations and anions together form a three-dimensional network.

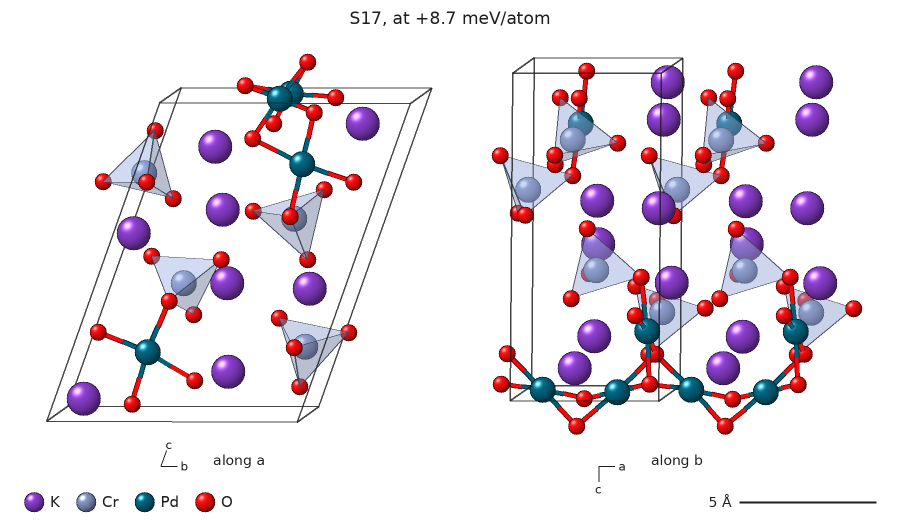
S17, at +8.7 meV/atom, seen along a (left) and along b (right), with its conventional cell outlined. Polyhedra are drawn round Cr, and the bonds of K are left out.

S18, with 36 atoms in the cell that was calculated:
P1; a 5.481, b 8.538, c 13.890, α 76.6, β 87.9, γ 84.5
K 0.112 0.950 0.135
K 0.466 0.661 0.867
K 0.077 0.416 0.115
K 0.629 0.107 0.948
K 0.437 0.805 0.552
K 0.786 0.730 0.324
K 0.408 0.179 0.681
K 0.974 0.148 0.447
Cr 0.878 0.879 0.711
Cr 0.607 0.122 0.263
Cr 0.559 0.664 0.106
Cr 0.091 0.355 0.884
Pd 0.134 0.471 0.502
Pd 0.635 0.463 0.502
Pd 0.863 0.495 0.671
Pd 0.394 0.457 0.329
O 0.565 0.025 0.176
O 0.744 0.955 0.799
O 0.803 0.687 0.731
O 0.574 0.002 0.372
O 0.762 0.979 0.605
O 0.406 0.287 0.251
O 0.874 0.338 0.805
O 0.367 0.640 0.206
O 0.360 0.348 0.829
O 0.833 0.695 0.138
O 0.444 0.818 0.021
O 0.046 0.525 0.918
O 0.580 0.502 0.062
O 0.085 0.204 0.983
O 0.375 0.614 0.417
O 0.853 0.626 0.531
O 0.404 0.311 0.467
O 0.904 0.326 0.590
O 0.178 0.887 0.707
O 0.892 0.169 0.253
K has 5 to 8 O at 2.58–3.20 Å; Cr has 4 O at 1.63–1.70 Å; Pd has 4 O at 1.99–2.05 Å.
Volume 17.48 Å³/atom. Energy +8.9 meV/atom.
By those neighbours, the K polyhedra share corners, edges and faces with one another and form a three-dimensional network; no two Cr share an anion; the Pd polyhedra share edges with one another and form chains. All the bonds between cations and anions together form a three-dimensional network.

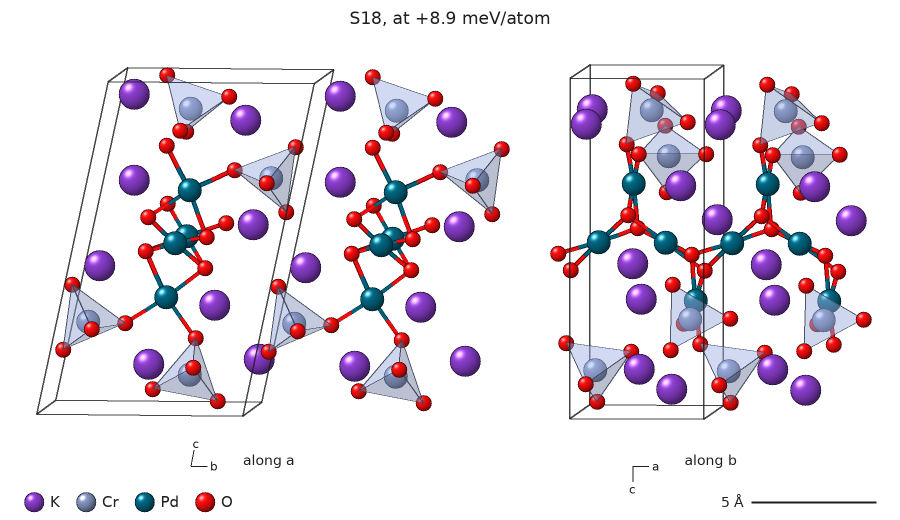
S18, at +8.9 meV/atom, seen along a (left) and along b (right), with its conventional cell outlined. Polyhedra are drawn round Cr, and the bonds of K are left out.

S19, with 36 atoms in the cell that was calculated:
P1; a 5.478, b 8.727, c 13.941, α 76.9, β 84.0, γ 82.7
K 0.067 0.879 0.555
K 0.734 0.577 0.374
K 0.245 0.330 0.623
K 0.573 0.004 0.366
K 0.773 0.842 0.056
K 0.320 0.814 0.816
K 0.853 0.254 0.171
K 0.256 0.196 0.940
Cr 0.192 0.889 0.223
Cr 0.836 0.114 0.784
Cr 0.617 0.626 0.612
Cr 0.284 0.345 0.377
Pd 0.521 0.523 0.998
Pd 0.023 0.528 0.990
Pd 0.181 0.547 0.164
Pd 0.814 0.493 0.826
O 0.996 0.039 0.697
O 0.071 0.978 0.312
O 0.059 0.721 0.236
O 0.538 0.104 0.785
O 0.128 0.005 0.116
O 0.899 0.303 0.766
O 0.086 0.385 0.287
O 0.809 0.648 0.694
O 0.567 0.316 0.328
O 0.693 0.460 0.575
O 0.637 0.776 0.515
O 0.260 0.495 0.431
O 0.335 0.630 0.663
O 0.221 0.185 0.459
O 0.758 0.662 0.906
O 0.234 0.681 0.026
O 0.812 0.368 0.966
O 0.271 0.386 0.081
O 0.492 0.854 0.229
O 0.936 0.018 0.891
K has 5 to 8 O at 2.54–3.38 Å (uncounted ones from 3.17); Cr has 4 O at 1.63–1.69 Å; Pd has 4 O at 2.00–2.05 Å.
Volume 17.83 Å³/atom. Energy +9.0 meV/atom.
By those neighbours, the K polyhedra share corners, edges and faces with one another and form a three-dimensional network; no two Cr share an anion; the Pd polyhedra share edges with one another and form chains. All the bonds between cations and anions together form a three-dimensional network.

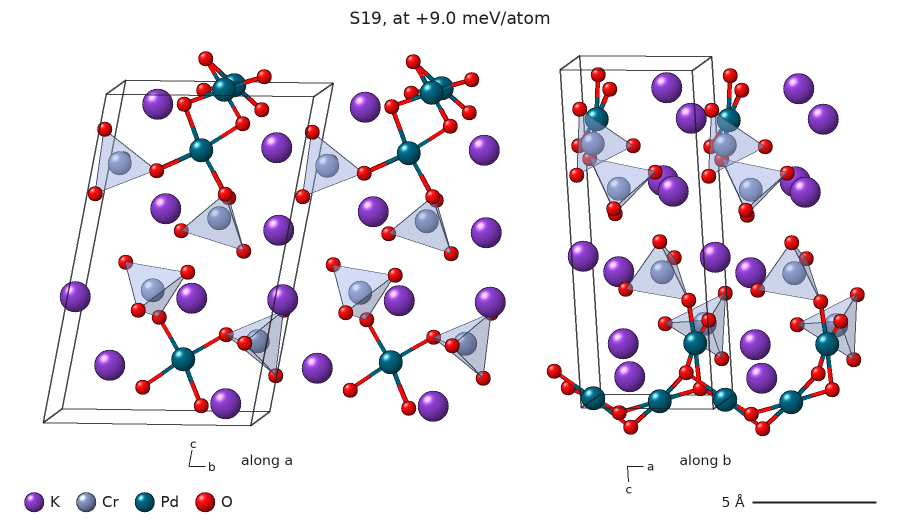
S19, at +9.0 meV/atom, seen along a (left) and along b (right), with its conventional cell outlined. Polyhedra are drawn round Cr, and the bonds of K are left out.

S20, with 36 atoms in the cell that was calculated:
P1; a 5.615, b 8.745, c 12.871, α 72.5, β 86.5, γ 88.8
K 0.358 0.173 0.007
K 0.950 0.335 0.790
K 0.310 0.679 0.965
K 0.793 0.808 0.127
K 0.382 0.369 0.273
K 0.019 0.511 0.462
K 0.553 0.813 0.461
K 0.009 0.796 0.690
Cr 0.908 0.385 0.089
Cr 0.468 0.532 0.692
Cr 0.736 0.975 0.865
Cr 0.281 0.840 0.241
Pd 0.677 0.137 0.499
Pd 0.177 0.132 0.502
Pd 0.962 0.081 0.327
Pd 0.420 0.161 0.682
O 0.735 0.569 0.628
O 0.039 0.419 0.967
O 0.007 0.205 0.166
O 0.435 0.333 0.759
O 0.996 0.521 0.143
O 0.435 0.628 0.781
O 0.388 0.665 0.312
O 0.445 0.998 0.835
O 0.002 0.864 0.294
O 0.911 0.048 0.757
O 0.786 0.073 0.953
O 0.461 0.980 0.247
O 0.794 0.784 0.921
O 0.273 0.846 0.112
O 0.415 0.293 0.522
O 0.941 0.264 0.392
O 0.420 0.998 0.601
O 0.932 0.972 0.487
O 0.616 0.390 0.084
O 0.263 0.594 0.604
K has 5 to 8 O at 2.60–3.17 Å (uncounted ones from 3.20); Cr has 4 O at 1.62–1.70 Å; Pd has 4 O at 1.99–2.07 Å.
Volume 16.71 Å³/atom. Energy +9.5 meV/atom.
By those neighbours, the K polyhedra share corners, edges and faces with one another and form a three-dimensional network; no two Cr share an anion; the Pd polyhedra share edges with one another and form chains. All the bonds between cations and anions together form a three-dimensional network.

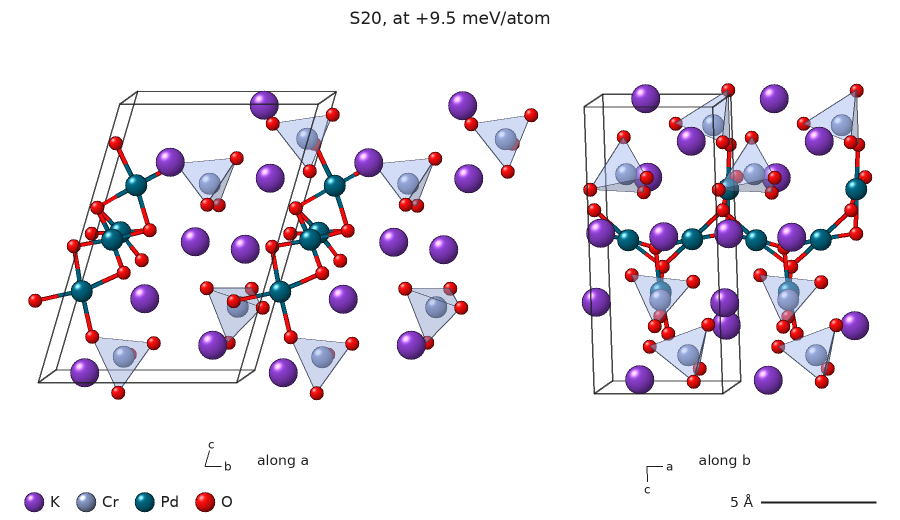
S20, at +9.5 meV/atom, seen along a (left) and along b (right), with its conventional cell outlined. Polyhedra are drawn round Cr, and the bonds of K are left out.

S21, with 36 atoms in the cell that was calculated:
P1; a 5.480, b 8.412, c 13.810, α 77.7, β 84.9, γ 89.8
K 0.780 0.142 0.527
K 0.247 0.386 0.637
K 0.835 0.623 0.365
K 0.301 0.860 0.494
K 0.251 0.182 0.943
K 0.657 0.210 0.190
K 0.276 0.781 0.815
K 0.712 0.821 0.060
Cr 0.760 0.097 0.775
Cr 0.208 0.917 0.218
Cr 0.345 0.363 0.399
Cr 0.746 0.638 0.614
Pd 0.006 0.504 0.008
Pd 0.508 0.500 0.002
Pd 0.835 0.461 0.837
Pd 0.234 0.538 0.174
O 0.293 0.000 0.306
O 0.533 0.148 0.707
O 0.929 0.263 0.784
O 0.909 0.928 0.211
O 0.646 0.002 0.886
O 0.281 0.718 0.246
O 0.463 0.660 0.658
O 0.630 0.339 0.358
O 0.936 0.618 0.705
O 0.328 0.530 0.443
O 0.262 0.206 0.490
O 0.763 0.474 0.568
O 0.162 0.379 0.306
O 0.820 0.798 0.523
O 0.237 0.365 0.095
O 0.769 0.337 0.978
O 0.257 0.667 0.033
O 0.779 0.638 0.914
O 0.947 0.985 0.721
O 0.356 0.005 0.112
K has 5 to 8 O at 2.60–3.10 Å; Cr has 4 O at 1.63–1.71 Å; Pd has 4 O at 2.00–2.05 Å.
Volume 17.21 Å³/atom. Energy +9.8 meV/atom.

S22, with 36 atoms in the cell that was calculated:
P1; a 5.436, b 9.485, c 12.932, α 72.6, β 77.9, γ 86.2
K 0.249 0.276 0.941
K 0.338 0.891 0.473
K 0.692 0.643 0.880
K 0.489 0.948 0.110
K 0.467 0.541 0.307
K 0.827 0.503 0.580
K 0.724 0.957 0.679
K 0.109 0.579 0.085
Cr 0.688 0.334 0.092
Cr 0.265 0.595 0.734
Cr 0.153 0.956 0.900
Cr 0.947 0.816 0.299
Pd 0.605 0.224 0.473
Pd 0.102 0.228 0.477
Pd 0.950 0.178 0.295
Pd 0.300 0.251 0.661
O 0.210 0.573 0.868
O 0.733 0.346 0.960
O 0.481 0.208 0.161
O 0.329 0.426 0.717
O 0.967 0.297 0.133
O 0.509 0.703 0.672
O 0.646 0.800 0.300
O 0.319 0.103 0.808
O 0.038 0.993 0.250
O 0.962 0.887 0.847
O 0.996 0.011 0.003
O 0.997 0.744 0.425
O 0.358 0.831 0.947
O 0.124 0.728 0.218
O 0.325 0.374 0.504
O 0.891 0.347 0.364
O 0.314 0.099 0.582
O 0.889 0.076 0.457
O 0.592 0.500 0.105
O 0.022 0.670 0.683
K has 5 to 8 O at 2.55–3.21 Å (uncounted ones from 3.22); Cr has 4 O at 1.61–1.70 Å; Pd has 4 O at 1.99–2.07 Å.
Volume 17.29 Å³/atom. Energy +10.1 meV/atom.

S23, with 36 atoms in the cell that was calculated:
P1; a 5.561, b 8.486, c 13.457, α 79.4, β 81.0, γ 87.8
K 0.535 0.852 0.046
K 0.066 0.637 0.868
K 0.574 0.368 0.146
K 0.095 0.140 0.966
K 0.124 0.827 0.565
K 0.766 0.802 0.326
K 0.035 0.230 0.681
K 0.676 0.178 0.456
Cr 0.560 0.921 0.749
Cr 0.211 0.085 0.284
Cr 0.025 0.626 0.114
Cr 0.609 0.381 0.896
Pd 0.864 0.509 0.506
Pd 0.367 0.504 0.500
Pd 0.516 0.554 0.675
Pd 0.163 0.463 0.330
O 0.158 0.001 0.190
O 0.342 0.043 0.783
O 0.421 0.756 0.731
O 0.045 0.001 0.392
O 0.730 0.878 0.839
O 0.130 0.280 0.257
O 0.411 0.404 0.812
O 0.235 0.613 0.193
O 0.888 0.367 0.837
O 0.038 0.468 0.060
O 0.074 0.789 0.025
O 0.590 0.536 0.953
O 0.752 0.639 0.178
O 0.553 0.216 0.983
O 0.143 0.637 0.413
O 0.591 0.671 0.530
O 0.128 0.342 0.475
O 0.588 0.376 0.595
O 0.733 0.001 0.641
O 0.502 0.075 0.295
K has 5 to 8 O at 2.58–3.15 Å (uncounted ones from 3.24); Cr has 4 O at 1.63–1.70 Å; Pd has 4 O at 2.00–2.05 Å.
Volume 17.13 Å³/atom. Energy +10.3 meV/atom.

S24, with 36 atoms in the cell that was calculated:
P1; a 5.578, b 10.191, c 12.461, α 74.6, β 90.0, γ 74.1
K 0.225 0.672 0.938
K 0.881 0.363 0.056
K 0.528 0.968 0.839
K 0.236 0.760 0.276
K 0.383 0.209 0.467
K 0.981 0.272 0.718
K 0.480 0.064 0.153
K 0.574 0.824 0.525
Cr 0.961 0.098 0.299
Cr 0.041 0.936 0.693
Cr 0.407 0.332 0.910
Cr 0.720 0.702 0.083
Pd 0.012 0.521 0.494
Pd 0.516 0.512 0.500
Pd 0.790 0.450 0.327
Pd 0.224 0.583 0.666
O 0.019 0.955 0.820
O 0.958 0.080 0.172
O 0.945 0.268 0.288
O 0.760 0.981 0.633
O 0.725 0.052 0.360
O 0.196 0.765 0.706
O 0.673 0.553 0.167
O 0.393 0.348 0.038
O 0.489 0.841 0.087
O 0.692 0.316 0.876
O 0.208 0.480 0.827
O 0.986 0.721 0.117
O 0.321 0.192 0.905
O 0.724 0.685 0.955
O 0.305 0.410 0.608
O 0.849 0.367 0.493
O 0.199 0.666 0.501
O 0.699 0.622 0.386
O 0.229 0.994 0.365
O 0.207 0.038 0.627
K has 5 to 7 O at 2.59–3.14 Å (uncounted ones from 3.11); Cr has 4 O at 1.62–1.69 Å; Pd has 4 O at 2.00–2.05 Å.
Volume 18.19 Å³/atom. Energy +10.9 meV/atom.

S25, with 36 atoms in the cell that was calculated:
P1; a 5.629, b 8.906, c 13.556, α 95.8, β 101.2, γ 98.3
K 0.456 0.805 0.941
K 0.924 0.199 0.532
K 0.298 0.353 0.895
K 0.884 0.255 0.118
K 0.078 0.730 0.153
K 0.938 0.806 0.694
K 0.385 0.255 0.338
K 0.373 0.853 0.468
Cr 0.738 0.965 0.263
Cr 0.446 0.072 0.697
Cr 0.866 0.581 0.891
Cr 0.456 0.471 0.145
Pd 0.646 0.535 0.514
Pd 0.147 0.533 0.515
Pd 0.841 0.618 0.352
Pd 0.470 0.457 0.679
O 0.414 0.977 0.793
O 0.904 0.134 0.309
O 0.891 0.829 0.309
O 0.686 0.038 0.651
O 0.703 0.946 0.139
O 0.465 0.259 0.738
O 0.753 0.508 0.208
O 0.579 0.573 0.821
O 0.273 0.485 0.224
O 0.871 0.441 0.961
O 0.939 0.750 0.961
O 0.408 0.589 0.062
O 0.061 0.571 0.817
O 0.397 0.293 0.087
O 0.467 0.644 0.608
O 0.928 0.697 0.499
O 0.368 0.370 0.530
O 0.826 0.427 0.419
O 0.470 0.955 0.295
O 0.204 0.014 0.605
K has 5 to 7 O at 2.57–3.09 Å (uncounted ones from 3.14); Cr has 4 O at 1.63–1.70 Å; Pd has 4 O at 1.99–2.05 Å.
Volume 18.16 Å³/atom. Energy +11.0 meV/atom.

S26, with 36 atoms in the cell that was calculated:
P1; a 5.559, b 10.030, c 12.552, α 75.6, β 87.6, γ 77.6
K 0.868 0.857 0.061
K 0.137 0.238 0.944
K 0.478 0.534 0.123
K 0.980 0.724 0.735
K 0.479 0.324 0.479
K 0.061 0.219 0.295
K 0.676 0.135 0.773
K 0.497 0.656 0.481
Cr 0.993 0.405 0.678
Cr 0.970 0.581 0.288
Cr 0.648 0.187 0.100
Cr 0.401 0.835 0.908
Pd 0.489 0.986 0.515
Pd 0.988 0.987 0.516
Pd 0.202 0.059 0.683
Pd 0.778 0.922 0.344
O 0.969 0.578 0.157
O 0.924 0.465 0.787
O 0.183 0.243 0.724
O 0.830 0.460 0.359
O 0.741 0.390 0.623
O 0.817 0.741 0.298
O 0.179 0.977 0.847
O 0.657 0.157 0.976
O 0.350 0.691 0.887
O 0.770 0.034 0.188
O 0.366 0.253 0.129
O 0.675 0.860 0.864
O 0.815 0.302 0.102
O 0.390 0.822 0.041
O 0.709 0.091 0.406
O 0.184 0.136 0.519
O 0.796 0.837 0.507
O 0.266 0.885 0.624
O 0.135 0.511 0.590
O 0.259 0.548 0.328
K has 5 to 7 O at 2.60–3.28 Å (uncounted ones from 3.21); Cr has 4 O at 1.62–1.72 Å; Pd has 4 O at 1.99–2.05 Å.
Volume 18.39 Å³/atom. Energy +11.0 meV/atom.

The lowest state's formation energy from the elements is -1.594 eV per atom. It lies at +106.2 meV/atom against the lowest mixture of the competing phases that were tried. At 0 K in this potential, K2CrPdO5 is unstable against decomposition into K2CrO4 and PdO. In this potential, at 100, 200, 300, 450, 600, 750 and 900 K K2CrPdO5 is unstable, and would split into K2CrO4 and PdO.
